# Band edges against the vacuum: K2TlAgHg2Sb6O18, polymorph F1

The nominal charges in K2TlAgHg2Sb6O18 are K +1, Tl +1, Ag +1, Hg +1, Sb +5 and O -2.

## Set-up

The slabs are cut from F1-1, the ordering of polymorph F1 that stands for the most weight at 300 K, 70%. The slabs are those of the surface energies, with the same indices.

A crystal's levels have no zero of their own, so a slab ties them to the vacuum. A thin slab's own levels are moved by its faces and by confinement, so the crystal's edges are carried into it instead, by the potential at the cores of the atoms in its middle. The ionisation energy runs from the valence top to the vacuum, and the electron affinity from the conduction bottom. Both depend on the face, through its dipole.

## The crystal

In r²SCAN+rVV10 on a 4×3×2 mesh, VASP printed the potential at each atom's core, and the levels at the k-points of the two edges:

```
 average (electrostatic) potential at core
       1-118.6475       2-118.9641       3-118.8943       4-118.9410       5-119.1197
       6-118.9111       7-118.9584       8-119.0538       9-118.6720      10-118.8977
      11-118.7458      12-118.8146      13-119.0020      14-118.8244      15-118.8456
      16-119.0682      17-119.2580      18-118.8926      19-119.2590      20-118.8277
      21-119.0847      22-118.8523      23-118.8309      24-119.1203      25-118.7999
      26-118.7578      27-119.0557      28-118.8942      29-118.7629      30-118.9609
      31-119.1861      32-118.8398      33-118.7863      34-119.1039      35-118.7919
      36-118.8251      37 -80.2735      38 -80.2415      39 -80.3233      40 -80.2562
      41 -93.2552      42 -93.2395      43 -88.1203      44 -88.1256      45 -88.0127
      46 -88.0179      47 -88.0938      48 -88.0591      49 -88.1842      50 -88.2143
      51 -88.0446      52 -88.0253      53 -88.1129      54 -88.0899      55 -95.4617
      56 -95.4222      57 -95.3827      58 -95.3546      59 -53.3064      60 -53.2560

 k-point    13 :       0.5000    0.3333    0.5000
  band No.  band energies     occupation 
    288       3.5791      2.00000
    289       3.8928      2.00000
    290       4.3519      2.00000
    291       6.3463      0.00000
    292       6.9774      0.00000
    293       7.2593      0.00000

 k-point     1 :       0.0000    0.0000    0.0000
  band No.  band energies     occupation 
    288       3.6664      2.00000
    289       3.8022      2.00000
    290       3.9079      2.00000
    291       5.9795      0.00000
    292       6.4458      0.00000
    293       6.7056      0.00000
```

The highest filled level is 4.352 eV and the lowest empty one 5.979, on the crystal's own zero. The band structure of this state, which has more k-points and is given with its DFT results, found its top 0.000 eV above the mesh's, so at 4.352 eV, and a gap of 1.627.

## The (1 −1 0) face

The slab has 120 atoms in 2 repeats of the crystal, and as cut is 13.1 Å thick. No thicker one was run in DFT.

This is VASP's electrostatic energy of an electron, averaged over planes, on the slab's own zero. Each pair is a height above the slab's middle in Å and the energy in eV.

```
−13.82 4.505; −13.32 4.505; −12.82 4.505; −12.32 4.505; −11.82 4.506; −11.32 4.506; −10.82 4.507; −10.32 4.508; −9.82 4.510; −9.32 4.511; −8.82 4.510; −8.32 4.494; −7.82 4.404; −7.32 3.904; −6.82 1.515; −6.32 −2.287; −5.82 −6.081; −5.32 −7.682; −4.82 −5.287; −4.32 −3.270; −3.82 1.989; −3.32 −1.793; −2.82 −13.180; −2.32 −14.116; −1.82 −8.559; −1.32 0.044; −0.82 −1.961; −0.32 −5.087; 0.18 −6.148; 0.68 −9.769; 1.18 −6.712; 1.68 −4.743; 2.18 1.057; 2.68 −2.062; 3.18 −11.606; 3.68 −14.678; 4.18 −9.008; 4.68 0.359; 5.18 0.924; 5.68 0.420; 6.18 1.976; 6.68 2.411; 7.18 3.348; 7.68 3.867; 8.18 4.005; 8.68 4.038; 9.18 4.045; 9.68 4.046; 10.18 4.046; 10.68 4.046; 11.18 4.046; 11.68 4.046; 12.18 4.046; 12.68 4.046; 13.18 4.046; 13.68 4.046
```

The vacuum level, read 1.5 Å from the cell's edge, is 4.505 eV below the slab and 4.046 above it. It changes by 0.001 eV over the next 0.7 Å inward.

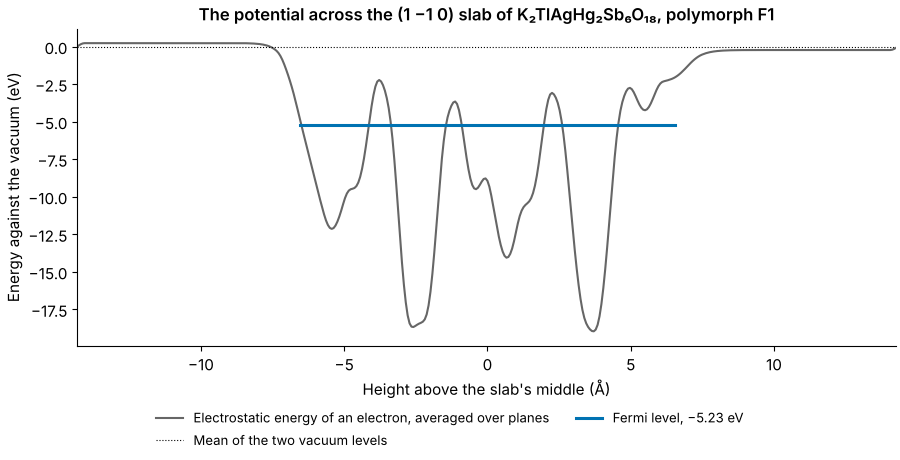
The potential across the (1 −1 0) slab in r²SCAN+rVV10, with its Fermi level. The step at the cell's edge is the dipole correction.

```
 E-fermi :  -0.9502     XC(G=0):  -5.2033     alpha+bet : -5.7296
```

The slab's Fermi level is −0.950 eV, so its work function is 5.46 and 5.00 eV below and above. The crystal has a gap and this slab has none, so the face's own states hold the Fermi level, and it gives no band edges.

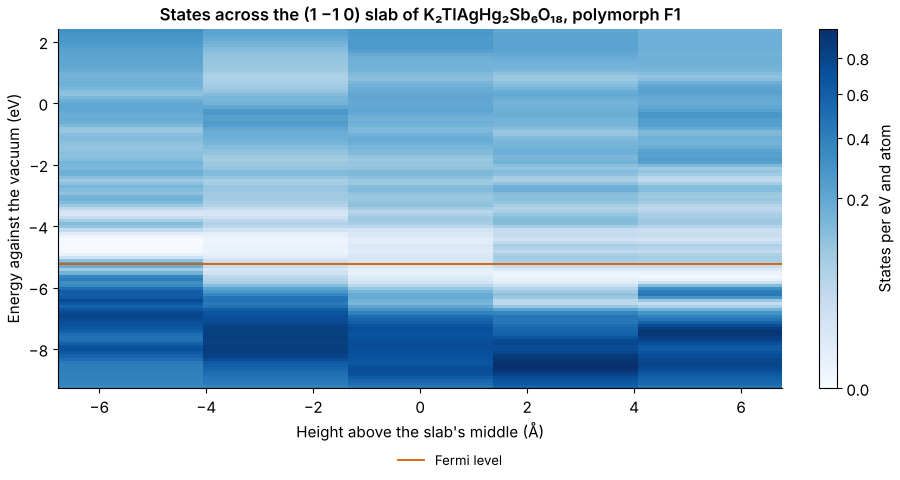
The density of states in slices across the (1 −1 0) slab in r²SCAN+rVV10, counting only what lies within the atoms' spheres, with each atom shared between its two nearest slices. It comes from a 2×2×1 mesh with each level broadened by a Gaussian of 0.1 eV, so edges are blurred and a wide band can show false dips. The colour scale is stretched at its low end, so that faint states show.

## The (010) face

The slab has 60 atoms in 1 repeat of the crystal, and as cut is 8.7 Å thick. No thicker one was run in DFT.

This is VASP's electrostatic energy of an electron, averaged over planes, on the slab's own zero. Each pair is a height above the slab's middle in Å and the energy in eV.

```
−11.63 4.067; −11.13 4.067; −10.63 4.067; −10.13 4.067; −9.63 4.067; −9.13 4.068; −8.63 4.068; −8.13 4.069; −7.63 4.069; −7.13 4.067; −6.63 4.054; −6.13 3.980; −5.63 3.524; −5.13 1.082; −4.63 −2.342; −4.13 −5.477; −3.63 −8.337; −3.13 −8.648; −2.63 −7.447; −2.13 −6.779; −1.63 −4.907; −1.13 −6.584; −0.63 −7.984; −0.13 −7.928; 0.37 −5.623; 0.87 −5.922; 1.37 −4.394; 1.87 −4.077; 2.37 −6.094; 2.87 −7.066; 3.37 −4.110; 3.87 −4.821; 4.37 −2.725; 4.87 1.637; 5.37 3.391; 5.87 3.814; 6.37 3.909; 6.87 3.931; 7.37 3.937; 7.87 3.938; 8.37 3.939; 8.87 3.940; 9.37 3.940; 9.87 3.940; 10.37 3.941; 10.87 3.941; 11.37 3.941; 11.87 3.941
```

The vacuum level, read 1.5 Å from the cell's edge, is 4.067 eV below the slab and 3.941 above it. It changes by 0.001 eV over the next 0.7 Å inward.

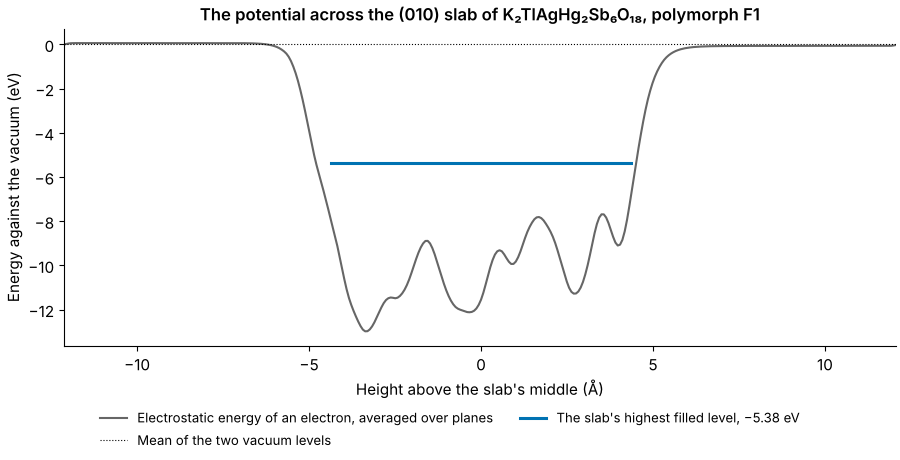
The potential across the (010) slab in r²SCAN+rVV10, with the slab's own highest filled level.

VASP printed the potential at each atom's core, and the levels at the k-points of the slab's highest filled one and its lowest empty one:

```
 average (electrostatic) potential at core
       1-125.6129       2-125.4435       3-125.0174       4-124.9949       5-126.0420
       6-125.7213       7-125.3422       8-125.8825       9-126.3472      10-126.6545
      11-126.3129      12-125.9621      13-125.2867      14-125.4140      15-125.2395
      16-125.4390      17-125.6152      18-125.0093      19-125.6142      20-125.2862
      21-125.3094      22-125.1155      23-124.2845      24-124.1717      25-125.5379
      26-125.1731      27-125.0934      28-124.5815      29-124.6029      30-125.0519
      31-125.0445      32-124.7759      33-123.1667      34-122.5085      35-126.1675
      36-126.1992      37 -86.6526      38 -86.3427      39 -86.0010      40 -86.8622
      41-100.4962      42 -99.9476      43 -94.9147      44 -95.0347      45 -94.8338
      46 -94.7877      47 -94.4788      48 -94.7856      49 -94.4135      50 -94.3594
      51 -92.9659      52 -94.3552      53 -94.2764      54 -93.4792      55-102.3635
      56-102.4382      57-102.1113      58-101.9317      59 -59.3692      60 -59.0337

 k-point     1 :       0.0000    0.0000    0.0000
  band No.  band energies     occupation 
    288      -1.8822      2.00000
    289      -1.6031      2.00000
    290      -1.3722      2.00000
    291      -0.7536      0.00000
    292      -0.3359      0.00000
    293      -0.1254      0.00000

 k-point     3 :       0.0000    0.5000    0.0000
  band No.  band energies     occupation 
    288      -1.8923      2.00000
    289      -1.6072      2.00000
    290      -1.3732      2.00000
    291      -0.9457      0.00000
    292      -0.1923      0.00000
    293       0.0771      0.00000
```

The potential at each atom's core, in eV, is compared with that at the same site of the crystal. The atoms marked as inner give the shift between the two zeros, and the others show how far the face's influence reaches.

| Atom | Height (Å) | In the slab | In the crystal | Shift | Inner |
| --- | --- | --- | --- | --- | --- |
| O 4 | −5.05 | −124.995 | −119.054 | −5.941 |  |
| O 2 | −4.76 | −125.444 | −119.068 | −6.375 |  |
| O 1 | −4.54 | −125.613 | −119.259 | −6.354 |  |
| Hg 55 | −4.37 | −102.364 | −95.383 | −6.981 |  |
| O 3 | −4.12 | −125.017 | −119.258 | −5.759 |  |
| Sb 44 | −3.74 | −95.035 | −88.184 | −6.850 |  |
| O 5 | −3.71 | −126.042 | −118.758 | −7.284 |  |
| O 8 | −3.64 | −125.882 | −119.002 | −6.880 |  |
| Sb 45 | −3.61 | −94.834 | −88.214 | −6.620 |  |
| Sb 43 | −3.61 | −94.915 | −88.025 | −6.889 |  |
| O 6 | −3.19 | −125.721 | −118.852 | −6.869 |  |
| O 7 | −3.17 | −125.342 | −118.831 | −6.511 |  |
| Hg 56 | −2.94 | −102.438 | −95.355 | −7.084 |  |
| K 37 | −2.90 | −86.653 | −80.323 | −6.329 |  |
| O 10 | −2.43 | −126.654 | −119.056 | −7.599 |  |
| O 9 | −2.41 | −126.347 | −118.961 | −7.386 |  |
| Hg 57 | −2.33 | −102.111 | −95.422 | −6.689 |  |
| Sb 46 | −2.15 | −94.788 | −88.045 | −6.743 |  |
| O 11 | −2.01 | −126.313 | −119.120 | −7.193 |  |
| Ag 41 | −1.88 | −100.496 | −93.240 | −7.257 |  |
| O 12 | −1.79 | −125.962 | −119.085 | −6.877 |  |
| O 13 | −1.34 | −125.287 | −119.186 | −6.101 | yes |
| O 14 | −1.17 | −125.414 | −118.894 | −6.520 | yes |
| O 15 | −1.13 | −125.240 | −118.763 | −6.477 | yes |
| O 16 | −0.71 | −125.439 | −118.828 | −6.611 | yes |
| Ag 42 | −0.70 | −99.948 | −93.255 | −6.692 | yes |
| Sb 47 | −0.58 | −94.479 | −88.113 | −6.366 | yes |
| Sb 48 | −0.58 | −94.786 | −88.126 | −6.660 | yes |
| Sb 49 | −0.55 | −94.413 | −88.090 | −6.324 | yes |
| O 17 | −0.52 | −125.615 | −118.964 | −6.651 | yes |
| O 18 | −0.03 | −125.009 | −118.792 | −6.217 | yes |
| O 19 | 0.00 | −125.614 | −119.104 | −6.510 | yes |
| O 20 | 0.13 | −125.286 | −118.800 | −6.486 | yes |
| Hg 58 | 0.37 | −101.932 | −95.462 | −6.470 | yes |
| Tl 59 | 0.49 | −59.369 | −53.306 | −6.063 | yes |
| O 21 | 0.73 | −125.309 | −118.894 | −6.415 | yes |
| O 22 | 0.78 | −125.115 | −118.911 | −6.204 | yes |
| Sb 50 | 0.96 | −94.359 | −88.120 | −6.239 | yes |
| O 23 | 1.16 | −124.284 | −118.825 | −5.459 | yes |
| O 24 | 1.19 | −124.172 | −118.786 | −5.385 | yes |
| K 38 | 1.20 | −86.343 | −80.242 | −6.101 | yes |
| O 26 | 1.61 | −125.173 | −118.958 | −6.215 |  |
| O 25 | 1.87 | −125.538 | −119.120 | −6.418 |  |
| O 27 | 1.91 | −125.093 | −118.941 | −6.152 |  |
| O 28 | 2.43 | −124.582 | −118.840 | −5.742 |  |
| Sb 53 | 2.54 | −94.276 | −88.013 | −6.264 |  |
| Sb 52 | 2.54 | −94.355 | −88.018 | −6.337 |  |
| Sb 51 | 2.66 | −92.966 | −88.059 | −4.907 |  |
| O 29 | 2.67 | −124.603 | −118.824 | −5.779 |  |
| K 39 | 2.76 | −86.001 | −80.273 | −5.728 |  |
| O 30 | 2.97 | −125.052 | −118.898 | −6.154 |  |
| O 31 | 3.22 | −125.044 | −118.746 | −6.299 |  |
| O 32 | 3.26 | −124.776 | −118.647 | −6.128 |  |
| O 33 | 3.84 | −123.167 | −118.893 | −4.274 |  |
| O 34 | 3.90 | −122.508 | −118.846 | −3.663 |  |
| O 35 | 4.00 | −126.168 | −118.672 | −7.496 |  |
| Sb 54 | 4.05 | −93.479 | −88.094 | −5.385 |  |
| O 36 | 4.22 | −126.199 | −118.815 | −7.385 |  |
| Tl 60 | 4.24 | −59.034 | −53.256 | −5.778 |  |
| K 40 | 4.28 | −86.862 | −80.256 | −6.606 |  |

The 20 inner atoms' mean shift is −6.298 eV, with a scatter of 0.272 about a slope that, if it went on, would drop 1.14 eV from the middle to a side.

No band edges are taken from this face, since its two sides differ, and its middle holds a field of about 0.3 V/Å, in a slab 9 Å thick. Its own highest filled level lies 5.44 and 5.31 eV under the vacuum below and above.

## The (001) face

The slab has 60 atoms in 1 repeat of the crystal, and as cut is 9.8 Å thick. No thicker one was run in DFT.

This is VASP's electrostatic energy of an electron, averaged over planes, on the slab's own zero. Each pair is a height above the slab's middle in Å and the energy in eV.

```
−12.19 5.171; −11.69 5.171; −11.19 5.171; −10.69 5.171; −10.19 5.171; −9.69 5.170; −9.19 5.169; −8.69 5.169; −8.19 5.167; −7.69 5.165; −7.19 5.155; −6.69 5.104; −6.19 4.817; −5.69 2.984; −5.19 −1.104; −4.69 −5.962; −4.19 −11.778; −3.69 −7.573; −3.19 −5.606; −2.69 −8.021; −2.19 −3.112; −1.69 −2.296; −1.19 −8.537; −0.69 −7.565; −0.19 −4.442; 0.31 −1.595; 0.81 −8.174; 1.31 −6.715; 1.81 −1.375; 2.31 −5.938; 2.81 −8.435; 3.31 −7.638; 3.81 −2.956; 4.31 −4.138; 4.81 −7.878; 5.31 −3.622; 5.81 1.981; 6.31 3.432; 6.81 3.729; 7.31 3.791; 7.81 3.805; 8.31 3.807; 8.81 3.807; 9.31 3.807; 9.81 3.807; 10.31 3.806; 10.81 3.806; 11.31 3.806; 11.81 3.806; 12.31 3.806
```

The vacuum level, read 1.5 Å from the cell's edge, is 5.171 eV below the slab and 3.806 above it. It changes by 0.000 eV over the next 0.7 Å inward.

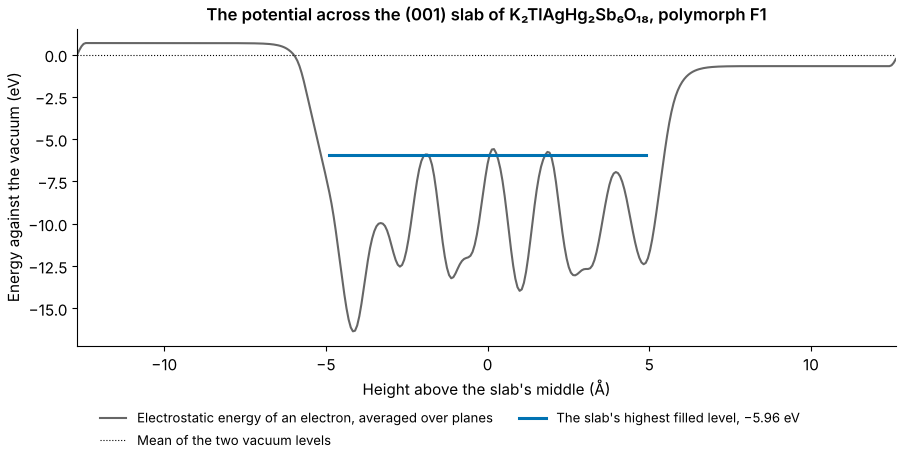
The potential across the (001) slab in r²SCAN+rVV10, with the slab's own highest filled level. The step at the cell's edge is the dipole correction.

VASP printed the potential at each atom's core, and the levels at the k-points of the slab's highest filled one and its lowest empty one:

```
 average (electrostatic) potential at core
       1-123.9889       2-124.0569       3-125.0698       4-124.7759       5-125.2170
       6-125.0545       7-125.1997       8-125.2678       9-125.0711      10-125.2997
      11-125.0749      12-125.0468      13-124.9999      14-124.8878      15-124.7072
      16-124.8896      17-124.4312      18-124.1797      19-124.4793      20-124.4203
      21-124.6804      22-124.3831      23-124.4924      24-124.5518      25-124.6949
      26-124.6051      27-124.5150      28-124.3951      29-124.6938      30-125.1512
      31-125.1542      32-124.6667      33-125.3344      34-122.7943      35-123.5615
      36-125.1164      37 -86.1309      38 -86.4693      39 -86.3869      40 -86.8204
      41 -99.1124      42 -98.7075      43 -93.8795      44 -93.9748      45 -94.2168
      46 -94.1539      47 -93.8019      48 -93.7993      49 -93.6652      50 -93.6591
      51 -93.3329      52 -93.7135      53 -93.4716      54 -94.3232      55-101.4650
      56-101.7420      57-101.1192      58-101.0796      59 -59.0162      60 -59.2107

 k-point     4 :       0.3333    0.5000    0.0000
  band No.  band energies     occupation 
    288      -1.8181      2.00000
    289      -1.5160      2.00000
    290      -1.4685      2.00000
    291       0.2736      0.00000
    292       0.5550      0.00000
    293       0.5945      0.00000

 k-point     1 :       0.0000    0.0000    0.0000
  band No.  band energies     occupation 
    288      -1.7929      2.00000
    289      -1.7141      2.00000
    290      -1.5136      2.00000
    291      -0.2439      0.00000
    292       0.4906      0.00000
    293       0.7348      0.00000
```

The potential at each atom's core, in eV, is compared with that at the same site of the crystal. The atoms marked as inner give the shift between the two zeros, and the others show how far the face's influence reaches.

| Atom | Height (Å) | In the slab | In the crystal | Shift | Inner |
| --- | --- | --- | --- | --- | --- |
| O 1 | −5.39 | −123.989 | −119.104 | −4.885 |  |
| O 2 | −5.26 | −124.057 | −119.056 | −5.001 |  |
| O 4 | −4.83 | −124.776 | −118.961 | −5.815 |  |
| Hg 55 | −4.47 | −101.465 | −95.355 | −6.110 |  |
| Sb 43 | −4.38 | −93.879 | −88.025 | −5.854 |  |
| Sb 44 | −4.31 | −93.975 | −88.120 | −5.855 |  |
| O 8 | −4.26 | −125.268 | −118.941 | −6.327 |  |
| O 6 | −4.24 | −125.055 | −118.672 | −6.383 |  |
| O 3 | −4.21 | −125.070 | −118.792 | −6.278 |  |
| Hg 56 | −4.15 | −101.742 | −95.462 | −6.280 |  |
| O 5 | −4.02 | −125.217 | −118.815 | −6.402 |  |
| O 7 | −3.98 | −125.200 | −119.120 | −6.080 |  |
| Hg 57 | −3.34 | −101.119 | −95.422 | −5.697 |  |
| Ag 41 | −3.33 | −99.112 | −93.240 | −5.873 |  |
| O 9 | −2.67 | −125.071 | −118.647 | −6.424 |  |
| Sb 45 | −2.64 | −94.217 | −88.013 | −6.204 |  |
| Sb 46 | −2.63 | −94.154 | −88.018 | −6.136 |  |
| O 11 | −2.62 | −125.075 | −119.054 | −6.021 |  |
| O 10 | −2.59 | −125.300 | −118.964 | −6.336 |  |
| O 12 | −2.55 | −125.047 | −118.958 | −6.088 |  |
| Hg 58 | −1.36 | −101.080 | −95.383 | −5.697 | yes |
| O 13 | −1.24 | −125.000 | −118.911 | −6.089 | yes |
| O 14 | −1.21 | −124.888 | −118.894 | −5.993 | yes |
| O 15 | −1.20 | −124.707 | −118.746 | −5.961 | yes |
| O 16 | −1.14 | −124.890 | −118.898 | −5.992 | yes |
| Ag 42 | −0.87 | −98.707 | −93.255 | −5.452 | yes |
| Sb 47 | −0.82 | −93.802 | −88.126 | −5.676 | yes |
| Sb 48 | −0.80 | −93.799 | −88.094 | −5.706 | yes |
| O 17 | −0.43 | −124.431 | −119.258 | −5.173 | yes |
| O 18 | −0.42 | −124.180 | −119.085 | −5.095 | yes |
| O 19 | −0.41 | −124.479 | −119.068 | −5.411 | yes |
| O 20 | −0.39 | −124.420 | −119.120 | −5.300 | yes |
| O 21 | 0.88 | −124.680 | −119.259 | −5.421 | yes |
| Tl 59 | 0.91 | −59.016 | −53.306 | −5.710 | yes |
| K 37 | 0.97 | −86.131 | −80.242 | −5.889 | yes |
| O 22 | 1.03 | −124.383 | −118.828 | −5.555 | yes |
| O 23 | 1.04 | −124.492 | −118.824 | −5.668 | yes |
| O 24 | 1.05 | −124.552 | −119.002 | −5.550 | yes |
| Sb 49 | 1.05 | −93.665 | −88.184 | −5.481 | yes |
| Sb 50 | 1.06 | −93.659 | −88.214 | −5.445 | yes |
| O 25 | 2.45 | −124.695 | −118.893 | −5.802 |  |
| O 26 | 2.46 | −124.605 | −118.846 | −5.759 |  |
| O 28 | 2.53 | −124.395 | −118.852 | −5.543 |  |
| O 27 | 2.54 | −124.515 | −118.831 | −5.684 |  |
| K 38 | 2.55 | −86.469 | −80.273 | −6.196 |  |
| Sb 51 | 2.90 | −93.333 | −88.045 | −5.288 |  |
| Sb 52 | 2.92 | −93.713 | −88.059 | −5.654 |  |
| O 30 | 3.00 | −125.151 | −118.763 | −6.388 |  |
| O 32 | 3.20 | −124.667 | −118.894 | −5.773 |  |
| O 31 | 3.29 | −125.154 | −118.786 | −6.368 |  |
| K 39 | 3.36 | −86.387 | −80.323 | −6.064 |  |
| O 29 | 3.47 | −124.694 | −118.825 | −5.869 |  |
| Sb 54 | 4.42 | −94.323 | −88.090 | −6.233 |  |
| O 35 | 4.69 | −123.561 | −118.840 | −4.722 |  |
| O 34 | 4.76 | −122.794 | −118.758 | −4.037 |  |
| Sb 53 | 4.79 | −93.472 | −88.113 | −5.359 |  |
| Tl 60 | 4.87 | −59.211 | −53.256 | −5.955 |  |
| K 40 | 4.93 | −86.820 | −80.256 | −6.564 |  |
| O 33 | 5.05 | −125.334 | −118.800 | −6.535 |  |
| O 36 | 5.24 | −125.116 | −119.186 | −5.930 |  |

The 20 inner atoms' mean shift is −5.613 eV, with a scatter of 0.257 about a slope that, if it went on, would drop 0.43 eV from the middle to a side.

No band edges are taken from this face, since its two sides differ, and its middle holds a field of about 0.09 V/Å, in a slab 10 Å thick. Its own highest filled level lies 6.64 and 5.27 eV under the vacuum below and above.

## Limits

The faces are clean and in vacuum. Water, adsorbates or another termination add dipoles, which would move these levels. Spin–orbit coupling is left out, and would move an edge that lies on a heavy element. (1 −1 0) gives no band edges, since its slab has no gap, so the face's own states set the potential inside it. (010) gives no band edges, since its two sides differ, and its middle holds a field of about 0.3 V/Å, in a slab 9 Å thick. (001) gives no band edges, since its two sides differ, and its middle holds a field of about 0.09 V/Å, in a slab 10 Å thick.
